# Powder patterns and thermal motion: Ba5Eu2Se4O16, polymorph S1

DFT here is VASP in r²SCAN+rVV10.

The nominal charges in Ba5Eu2Se4O16 are Ba +2, Eu +3, Se +4 and O -2.

The phonons here are calculated in the learned interatomic potential that was used for the structure search.

A powder pattern is how a laboratory would recognise the phase. The lines' places follow from the cell by Bragg's law, λ = 2d sin θ, and their strengths from the structure factor F = Σ f·exp(−2π² g·U·g)·exp(2πi g·r), summed over the atoms. Here g is the reciprocal vector of length 1/d, r an atom's place, U its tensor of mean square displacements, and f its scattering strength. For X-rays f starts at the atomic number and falls with sin θ/λ, and for neutrons it's a fixed length, which doesn't grow with the atomic number. Both come from standard tables for neutral, natural atoms. The wavelength is set to λ = 1.5406 Å (copper Kα₁) throughout.

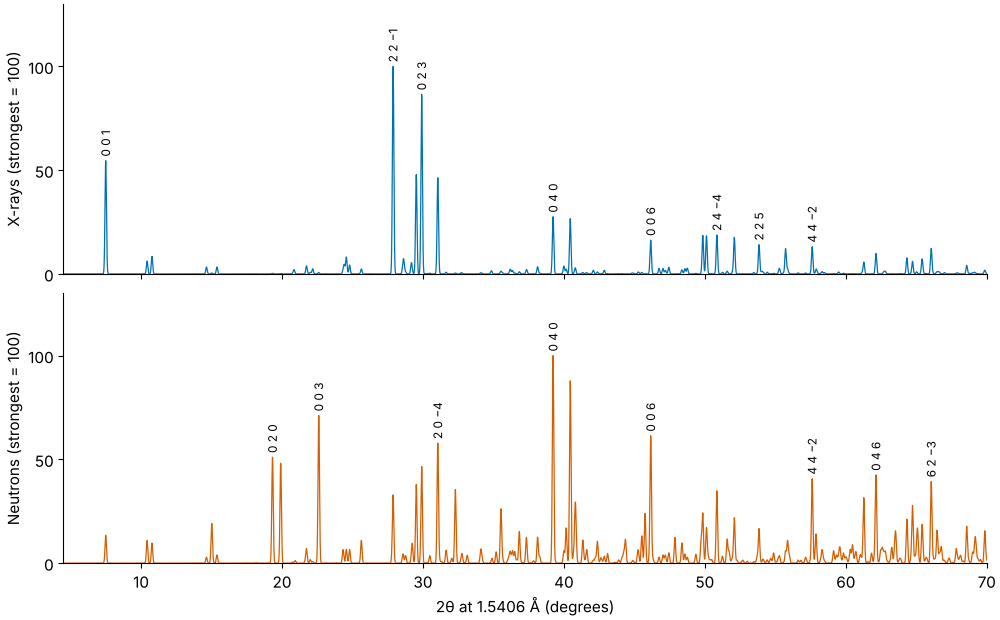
The calculated powder pattern of S1, for X-rays (top) and neutrons (bottom). Lines are given a full width of 0.12°, and some strong peaks are labelled, in the conventional cell of S1, by the reflection that adds the most at their top.

## Polymorph S1

DFT's static cell, in P2_1, has a = 8.883, b = 9.145 and c = 12.318 Å, with α = 90.0°, β = 108.2° and γ = 90.0°. The thermal strain comes from the learned potential's phonons in twelve strained cells. To first order it is the elastic compliance times Σ E·γ/V, where E is a mode's energy with its zero-point part, γ its Grüneisen tensor and V the volume. At 300 K that gives 0.47%, 0.37% and 0.77% along a, b and c. The cell then has a = 8.925, b = 9.179 and c = 12.412 Å, with α = 90.0°, β = 108.2° and γ = 90.0°, which is 1.6% larger in volume. The fractional coordinates are left as DFT's.

### Thermal motion

An atom of mass m has U = Σ E·e·e*/(m·ω²), averaged over the mesh's wave vectors and summed over the branches, where E is a mode's energy with its zero-point part and e the atom's part of its eigenvector. These come from the learned potential's harmonic phonons, on a mesh of 8×8×6. A finite mesh misses a little of the longest waves' motion. At 300 K the distinct sites have the following, in Å², with B = 8π²U for the mean.

| Element and Wyckoff letter | x | y | z | Least U | Middle | Greatest | Mean U | B |
| --- | --- | --- | --- | --- | --- | --- | --- | --- |
| O a | 0.0352 | 0.0970 | 0.5027 | 0.0055 | 0.0127 | 0.0157 | 0.0113 | 0.89 |
| O a | 0.5462 | 0.5861 | 0.5118 | 0.0060 | 0.0133 | 0.0158 | 0.0117 | 0.92 |
| O a | 0.8982 | 0.8791 | 0.2982 | 0.0071 | 0.0173 | 0.0263 | 0.0169 | 1.33 |
| O a | 0.5115 | 0.3210 | 0.6978 | 0.0081 | 0.0126 | 0.0233 | 0.0147 | 1.16 |
| O a | 0.4763 | 0.3284 | 0.3021 | 0.0079 | 0.0133 | 0.0214 | 0.0142 | 1.12 |
| O a | 0.1021 | 0.8707 | 0.7021 | 0.0070 | 0.0176 | 0.0228 | 0.0158 | 1.25 |
| O a | 0.8305 | 0.8422 | 0.7985 | 0.0099 | 0.0148 | 0.0258 | 0.0168 | 1.33 |
| O a | 0.8193 | 0.3472 | 0.7889 | 0.0099 | 0.0142 | 0.0305 | 0.0182 | 1.44 |
| O a | 0.3659 | 0.8805 | 0.8786 | 0.0079 | 0.0147 | 0.0202 | 0.0142 | 1.13 |
| O a | 0.3633 | 0.3791 | 0.8828 | 0.0082 | 0.0147 | 0.0212 | 0.0147 | 1.16 |
| O a | 0.8198 | 0.1532 | 0.1551 | 0.0086 | 0.0229 | 0.0276 | 0.0197 | 1.56 |
| O a | 0.6271 | 0.5472 | 0.8271 | 0.0081 | 0.0150 | 0.0172 | 0.0134 | 1.06 |
| O a | 0.8255 | 0.6547 | 0.1611 | 0.0087 | 0.0210 | 0.0273 | 0.0190 | 1.50 |
| O a | 0.6401 | 0.0477 | 0.8334 | 0.0083 | 0.0161 | 0.0183 | 0.0142 | 1.12 |
| O a | 0.2441 | 0.7978 | 0.4904 | 0.0054 | 0.0154 | 0.0190 | 0.0133 | 1.05 |
| O a | 0.7576 | 0.8862 | 0.5174 | 0.0054 | 0.0140 | 0.0177 | 0.0124 | 0.98 |
| Se a | 0.1663 | 0.3402 | 0.8467 | 0.0069 | 0.0081 | 0.0084 | 0.0078 | 0.62 |
| Se a | 0.3473 | 0.8622 | 0.1740 | 0.0072 | 0.0075 | 0.0106 | 0.0084 | 0.66 |
| Se a | 0.6601 | 0.8624 | 0.8299 | 0.0069 | 0.0077 | 0.0100 | 0.0082 | 0.65 |
| Se a | 0.8304 | 0.3380 | 0.1520 | 0.0068 | 0.0082 | 0.0083 | 0.0077 | 0.61 |
| Ba a | 0.8408 | 0.5987 | 0.6773 | 0.0096 | 0.0123 | 0.0134 | 0.0118 | 0.93 |
| Ba a | 0.8568 | 0.0937 | 0.6829 | 0.0081 | 0.0114 | 0.0131 | 0.0109 | 0.86 |
| Ba a | 0.4994 | 0.6219 | 0.9990 | 0.0078 | 0.0082 | 0.0120 | 0.0093 | 0.74 |
| Ba a | 0.3224 | 0.5859 | 0.6594 | 0.0078 | 0.0106 | 0.0110 | 0.0098 | 0.78 |
| Ba a | 0.3255 | 0.0761 | 0.6668 | 0.0072 | 0.0103 | 0.0143 | 0.0106 | 0.83 |
| Eu a | 0.4999 | 0.3366 | 0.5012 | 0.0048 | 0.0054 | 0.0077 | 0.0060 | 0.47 |
| Eu a | 0.0012 | 0.3448 | 0.5009 | 0.0047 | 0.0048 | 0.0069 | 0.0055 | 0.43 |

| T (K) | Mean U of O | Mean U of Se | Mean U of Ba | Mean U of Eu |
| --- | --- | --- | --- | --- |
| 0 | 0.0044 | 0.0015 | 0.0016 | 0.0010 |
| 100 | 0.0066 | 0.0031 | 0.0037 | 0.0021 |
| 200 | 0.0106 | 0.0055 | 0.0071 | 0.0039 |
| 300 | 0.0150 | 0.0080 | 0.0105 | 0.0057 |
| 400 | 0.0196 | 0.0106 | 0.0139 | 0.0076 |
| 600 | 0.0289 | 0.0159 | 0.0208 | 0.0113 |
| 900 | 0.0430 | 0.0237 | 0.0312 | 0.0169 |

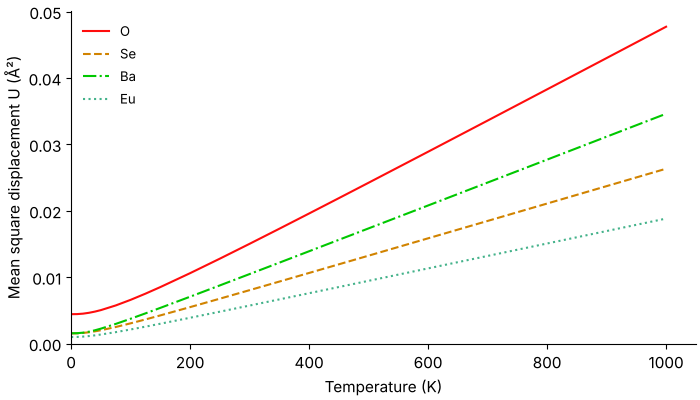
The harmonic mean square displacement along one direction in S1, averaged over directions and over each element's atoms. What remains at 0 K is zero-point motion.

### The strongest X-ray line, worked through

For 2 2 −1, d = 3.1973 Å, so 2θ = 27.88° and sin θ/λ = 0.1564 per Å. Each element's sum is over its atoms in the calculated cell of 54, and holds their phases and thermal factors.

| Element | f (electrons) | Sum, real part | Imaginary part |
| --- | --- | --- | --- |
| O | 6.37 | −3.926 | −10.925 |
| Se | 28.88 | 2.336 | 7.397 |
| Ba | 47.43 | 3.495 | 8.904 |
| Eu | 54.78 | 1.654 | 3.594 |

Adding f times each sum gives |F| = 819.6 electrons. The line's strength is |F|² times the number of equivalent reflections, 4, times the Lorentz and polarisation factor (1 + cos²2θ)/(sin²θ·cos θ) = 31.6. Neutrons have the same form without the factor 1 + cos²2θ.

### Lines

From 2θ = 3.1° to 70°, 226 distinct reflections reach 1% of the strongest for X-rays or for neutrons. These are the 150 strongest. Reflections that overlap are listed apart.

| h k l | d (Å) | 2θ (°) | Equivalents | X-ray F (electrons) | X-ray strength (strongest = 100) | Neutron F (fm) | Neutron strength (strongest = 100) |
| --- | --- | --- | --- | --- | --- | --- | --- |
| 0 0 1 | 11.7910 | 7.49 | 2 | 223.2 | 54.6 | 18.1 | 13.5 |
| 1 0 0 | 8.4780 | 10.43 | 2 | 104.6 | 6.2 | 22.6 | 10.9 |
| 1 0 −1 | 8.2045 | 10.77 | 2 | 126.8 | 8.5 | 22.0 | 9.6 |
| 1 0 1 | 6.0462 | 14.64 | 2 | 108.8 | 3.3 | 16.2 | 2.9 |
| 0 0 2 | 5.8955 | 15.02 | 2 | 41.4 | 0.5 | 42.9 | 19.0 |
| 1 0 −2 | 5.7558 | 15.38 | 2 | 114.3 | 3.3 | 20.0 | 3.9 |
| 0 2 0 | 4.5895 | 19.32 | 2 | 43.3 | 0.3 | 90.0 | 51.1 |
| 2 0 −1 | 4.4568 | 19.91 | 2 | 37.5 | 0.2 | 89.9 | 48.1 |
| 1 0 −3 | 4.0859 | 21.73 | 2 | 175.1 | 3.9 | 36.9 | 6.8 |
| 1 2 −1 | 4.0054 | 22.18 | 4 | 100.1 | 2.4 | 8.7 | 0.7 |
| 0 0 3 | 3.9303 | 22.60 | 2 | 77.6 | 0.7 | 123.7 | 71.1 |
| 1 2 1 | 3.6556 | 24.33 | 4 | 87.7 | 1.5 | 28.6 | 6.6 |
| 2 0 1 | 3.6432 | 24.41 | 2 | 204.8 | 4.1 | 0.7 | 0.0 |
| 0 2 2 | 3.6215 | 24.56 | 4 | 203.0 | 8.0 | 28.8 | 6.6 |
| 1 2 −2 | 3.5884 | 24.79 | 4 | 150.4 | 4.3 | 29.1 | 6.6 |
| 2 0 −3 | 3.4734 | 25.63 | 2 | 164.4 | 2.4 | 54.8 | 11.0 |
| 1 0 3 | 3.2042 | 27.82 | 2 | 40.6 | 0.1 | 28.5 | 2.5 |
| 2 2 −1 | 3.1973 | 27.88 | 4 | 819.6 | 100.0 | 71.4 | 31.6 |
| 1 2 2 | 3.1211 | 28.58 | 4 | 170.3 | 4.1 | 26.9 | 4.3 |
| 2 2 0 | 3.1140 | 28.64 | 4 | 188.3 | 5.0 | 7.0 | 0.3 |
| 1 0 −4 | 3.1009 | 28.77 | 2 | 114.4 | 0.9 | 35.3 | 3.7 |
| 2 2 −2 | 3.0585 | 29.17 | 4 | 193.7 | 5.1 | 18.2 | 1.9 |
| 1 2 −3 | 3.0517 | 29.24 | 4 | 81.1 | 0.9 | 39.1 | 8.7 |
| 2 0 2 | 3.0231 | 29.52 | 2 | 852.2 | 47.8 | 116.5 | 37.8 |
| 0 2 3 | 2.9853 | 29.91 | 4 | 821.9 | 86.6 | 92.5 | 46.6 |
| 3 0 −2 | 2.9299 | 30.49 | 2 | 78.9 | 0.4 | 37.0 | 3.6 |
| 1 3 0 | 2.8780 | 31.05 | 4 | 25.5 | 0.1 | 21.9 | 2.4 |
| 2 0 −4 | 2.8779 | 31.05 | 2 | 884.0 | 46.2 | 147.7 | 55.3 |
| 3 0 0 | 2.8260 | 31.64 | 2 | 122.2 | 0.8 | 46.1 | 5.2 |
| 3 1 −2 | 2.7912 | 32.04 | 4 | 32.3 | 0.1 | 22.3 | 2.4 |
| 2 2 −3 | 2.7696 | 32.30 | 4 | 65.7 | 0.5 | 86.7 | 35.4 |
| 1 3 1 | 2.7300 | 32.78 | 4 | 33.7 | 0.1 | 28.2 | 3.6 |
| 3 1 0 | 2.7009 | 33.14 | 4 | 5.2 | 0.0 | 22.6 | 2.3 |
| 1 2 3 | 2.6273 | 34.10 | 4 | 76.3 | 0.6 | 37.9 | 6.1 |
| 3 1 −3 | 2.6210 | 34.18 | 4 | 45.2 | 0.2 | 24.1 | 2.5 |
| 1 2 −4 | 2.5694 | 34.89 | 4 | 10.5 | 0.0 | 23.8 | 2.3 |
| 1 0 4 | 2.5483 | 35.19 | 2 | 9.8 | 0.0 | 52.0 | 5.4 |
| 2 2 2 | 2.5246 | 35.53 | 4 | 122.3 | 1.3 | 81.3 | 26.1 |
| 1 3 2 | 2.4845 | 36.12 | 4 | 25.2 | 0.1 | 24.9 | 2.4 |
| 1 0 −5 | 2.4808 | 36.18 | 2 | 44.1 | 0.1 | 33.2 | 2.1 |
| 0 2 4 | 2.4802 | 36.19 | 4 | 158.4 | 2.1 | 18.8 | 1.4 |
| 3 2 −2 | 2.4696 | 36.35 | 4 | 140.5 | 1.7 | 39.2 | 5.8 |
| 3 0 −4 | 2.4596 | 36.50 | 2 | 107.1 | 0.5 | 53.5 | 5.4 |
| 2 2 −4 | 2.4382 | 36.83 | 4 | 115.0 | 1.1 | 64.1 | 15.2 |
| 3 2 0 | 2.4064 | 37.34 | 4 | 137.7 | 1.5 | 57.9 | 12.1 |
| 0 0 5 | 2.3582 | 38.13 | 2 | 303.7 | 3.5 | 84.8 | 12.5 |
| 3 2 −3 | 2.3493 | 38.28 | 4 | 65.1 | 0.3 | 29.9 | 3.1 |
| 0 4 0 | 2.2947 | 39.23 | 2 | 881.3 | 27.6 | 246.3 | 100.0 |
| 0 4 1 | 2.2525 | 39.99 | 4 | 235.9 | 3.8 | 43.0 | 5.9 |
| 3 2 1 | 2.2438 | 40.16 | 4 | 185.4 | 2.3 | 73.2 | 16.9 |
| 4 0 −2 | 2.2284 | 40.45 | 2 | 862.2 | 24.6 | 207.9 | 67.5 |
| 1 2 4 | 2.2279 | 40.46 | 4 | 175.1 | 2.0 | 81.5 | 20.7 |
| 1 4 0 | 2.2150 | 40.70 | 4 | 45.9 | 0.1 | 31.8 | 3.1 |
| 1 4 −1 | 2.2099 | 40.80 | 4 | 88.6 | 0.5 | 51.1 | 8.0 |
| 4 0 −1 | 2.2097 | 40.80 | 2 | 265.9 | 2.3 | 102.0 | 16.0 |
| 2 2 3 | 2.2067 | 40.86 | 4 | 59.3 | 0.2 | 51.8 | 8.2 |
| 1 2 −5 | 2.1824 | 41.34 | 4 | 105.4 | 0.7 | 60.1 | 10.9 |
| 4 0 −3 | 2.1701 | 41.58 | 2 | 108.2 | 0.4 | 38.4 | 2.2 |
| 3 2 −4 | 2.1679 | 41.63 | 4 | 69.2 | 0.3 | 40.8 | 4.9 |
| 0 4 2 | 2.1385 | 42.23 | 4 | 37.0 | 0.1 | 29.9 | 2.6 |
| 1 4 −2 | 2.1316 | 42.37 | 4 | 118.7 | 0.8 | 59.1 | 10.0 |
| 1 0 5 | 2.1083 | 42.86 | 2 | 245.4 | 1.8 | 48.2 | 3.3 |
| 0 2 5 | 2.0975 | 43.09 | 4 | 50.8 | 0.1 | 40.2 | 4.5 |
| 4 0 −4 | 2.0511 | 44.12 | 2 | 79.3 | 0.2 | 43.5 | 2.5 |
| 3 2 2 | 2.0457 | 44.24 | 4 | 6.2 | 0.0 | 43.6 | 5.1 |
| 2 4 −1 | 2.0402 | 44.37 | 4 | 25.0 | 0.0 | 64.5 | 11.0 |
| 2 4 −2 | 2.0027 | 45.24 | 4 | 66.6 | 0.2 | 35.5 | 3.2 |
| 1 4 −3 | 2.0008 | 45.29 | 4 | 124.7 | 0.8 | 36.7 | 3.4 |
| 4 2 −1 | 1.9910 | 45.52 | 4 | 121.3 | 0.7 | 72.0 | 13.1 |
| 0 4 3 | 1.9817 | 45.75 | 4 | 37.6 | 0.1 | 78.5 | 15.5 |
| 4 0 1 | 1.9811 | 45.76 | 2 | 40.3 | 0.0 | 83.2 | 8.7 |
| 3 1 3 | 1.9685 | 46.07 | 4 | 38.1 | 0.1 | 29.6 | 2.2 |
| 0 0 6 | 1.9652 | 46.16 | 2 | 801.8 | 15.8 | 219.1 | 59.4 |
| 4 2 −3 | 1.9618 | 46.24 | 4 | 25.2 | 0.0 | 33.0 | 2.7 |
| 2 4 1 | 1.9417 | 46.75 | 4 | 235.0 | 2.6 | 33.8 | 2.8 |
| 2 2 4 | 1.9309 | 47.02 | 4 | 236.3 | 2.6 | 40.1 | 3.9 |
| 4 2 0 | 1.9242 | 47.20 | 4 | 186.8 | 1.6 | 38.5 | 3.5 |
| 2 4 −3 | 1.9146 | 47.45 | 4 | 233.0 | 2.5 | 42.2 | 4.2 |
| 4 0 −5 | 1.8986 | 47.87 | 2 | 34.6 | 0.0 | 103.3 | 12.4 |
| 1 2 −6 | 1.8803 | 48.37 | 4 | 211.9 | 2.0 | 64.8 | 9.6 |
| 4 2 −4 | 1.8726 | 48.58 | 4 | 241.2 | 2.6 | 44.0 | 4.4 |
| 2 2 −6 | 1.8664 | 48.75 | 4 | 249.6 | 2.7 | 28.4 | 1.8 |
| 1 4 −4 | 1.8446 | 49.37 | 4 | 64.1 | 0.2 | 34.1 | 2.6 |
| 2 0 5 | 1.8320 | 49.73 | 2 | 54.4 | 0.1 | 100.1 | 10.9 |
| 2 4 2 | 1.8278 | 49.85 | 4 | 669.4 | 18.5 | 104.1 | 23.5 |
| 4 2 1 | 1.8189 | 50.11 | 4 | 669.3 | 18.3 | 88.0 | 16.7 |
| 3 4 −1 | 1.8150 | 50.23 | 4 | 45.4 | 0.1 | 37.5 | 3.0 |
| 1 0 6 | 1.7950 | 50.82 | 2 | 89.9 | 0.2 | 64.2 | 4.3 |
| 2 4 −4 | 1.7942 | 50.85 | 4 | 684.3 | 18.5 | 119.7 | 30.1 |
| 3 4 0 | 1.7814 | 51.24 | 4 | 99.5 | 0.4 | 38.6 | 3.1 |
| 5 0 −3 | 1.7711 | 51.56 | 2 | 172.0 | 0.6 | 68.8 | 4.9 |
| 3 2 −6 | 1.7702 | 51.59 | 4 | 144.3 | 0.8 | 58.4 | 7.0 |
| 2 0 −7 | 1.7661 | 51.72 | 2 | 13.6 | 0.0 | 73.3 | 5.5 |
| 4 2 −5 | 1.7544 | 52.09 | 4 | 684.2 | 17.5 | 102.8 | 21.3 |
| 1 4 4 | 1.7052 | 53.71 | 4 | 43.1 | 0.1 | 39.4 | 3.0 |
| 2 2 5 | 1.7014 | 53.84 | 4 | 635.2 | 14.0 | 92.5 | 16.4 |
| 3 4 −4 | 1.6779 | 54.66 | 4 | 59.2 | 0.1 | 34.9 | 2.3 |
| 1 2 6 | 1.6717 | 54.88 | 4 | 90.3 | 0.3 | 49.5 | 4.6 |
| 2 4 −5 | 1.6600 | 55.29 | 4 | 169.2 | 0.9 | 40.5 | 3.0 |
| 2 2 −7 | 1.6483 | 55.72 | 4 | 613.9 | 12.1 | 55.9 | 5.7 |
| 0 4 5 | 1.6446 | 55.86 | 4 | 270.7 | 2.3 | 70.5 | 9.0 |
| 5 2 −1 | 1.6412 | 55.98 | 4 | 81.1 | 0.2 | 37.6 | 2.5 |
| 5 2 −4 | 1.6108 | 57.14 | 4 | 118.9 | 0.4 | 37.4 | 2.4 |
| 4 4 −2 | 1.5987 | 57.61 | 4 | 664.0 | 13.1 | 153.7 | 40.7 |
| 4 4 −1 | 1.5917 | 57.89 | 4 | 240.6 | 1.7 | 88.4 | 13.3 |
| 4 0 −7 | 1.5810 | 58.32 | 2 | 265.5 | 1.0 | 77.7 | 5.1 |
| 1 0 7 | 1.5615 | 59.12 | 2 | 82.7 | 0.1 | 55.0 | 2.5 |
| 3 5 −2 | 1.5557 | 59.36 | 4 | 44.7 | 0.1 | 40.2 | 2.7 |
| 1 4 5 | 1.5525 | 59.49 | 4 | 185.4 | 1.0 | 49.2 | 4.0 |
| 2 0 −8 | 1.5504 | 59.58 | 2 | 7.6 | 0.0 | 90.0 | 6.6 |
| 5 0 −6 | 1.5444 | 59.84 | 2 | 143.3 | 0.3 | 65.8 | 3.5 |
| 1 4 −6 | 1.5335 | 60.31 | 4 | 49.4 | 0.1 | 52.8 | 4.5 |
| 0 6 0 | 1.5298 | 60.47 | 2 | 58.3 | 0.0 | 91.5 | 6.7 |
| 4 4 −4 | 1.5293 | 60.49 | 4 | 63.6 | 0.1 | 36.6 | 2.1 |
| 3 5 −3 | 1.5242 | 60.71 | 4 | 41.2 | 0.0 | 37.4 | 2.2 |
| 5 3 −1 | 1.5240 | 60.72 | 4 | 46.5 | 0.1 | 38.9 | 2.4 |
| 0 6 1 | 1.5171 | 61.03 | 4 | 46.6 | 0.1 | 47.6 | 3.6 |
| 4 0 4 | 1.5115 | 61.28 | 2 | 658.0 | 5.6 | 197.0 | 30.4 |
| 4 4 1 | 1.4996 | 61.82 | 4 | 27.8 | 0.0 | 46.4 | 3.3 |
| 0 4 6 | 1.4926 | 62.14 | 4 | 625.0 | 9.8 | 164.6 | 41.6 |
| 6 0 −3 | 1.4856 | 62.46 | 2 | 34.0 | 0.0 | 87.8 | 5.9 |
| 1 6 1 | 1.4831 | 62.58 | 4 | 65.9 | 0.1 | 42.7 | 2.8 |
| 0 6 2 | 1.4808 | 62.69 | 4 | 205.1 | 1.0 | 55.0 | 4.6 |
| 1 6 −2 | 1.4785 | 62.80 | 4 | 225.9 | 1.3 | 47.2 | 3.4 |
| 2 2 −8 | 1.4689 | 63.26 | 4 | 52.5 | 0.1 | 71.0 | 7.5 |
| 6 0 −4 | 1.4650 | 63.45 | 2 | 43.3 | 0.0 | 74.0 | 4.1 |
| 5 2 −6 | 1.4637 | 63.51 | 4 | 5.3 | 0.0 | 70.7 | 7.4 |
| 4 4 −5 | 1.4628 | 63.55 | 4 | 27.5 | 0.0 | 74.9 | 8.3 |
| 2 6 −1 | 1.4470 | 64.33 | 4 | 576.2 | 7.7 | 117.7 | 20.2 |
| 1 6 2 | 1.4397 | 64.69 | 4 | 98.0 | 0.2 | 41.8 | 2.5 |
| 4 0 −8 | 1.4390 | 64.73 | 2 | 655.9 | 4.9 | 179.5 | 23.3 |
| 4 2 4 | 1.4357 | 64.90 | 4 | 30.3 | 0.0 | 46.0 | 3.0 |
| 1 6 −3 | 1.4327 | 65.05 | 4 | 66.9 | 0.1 | 73.7 | 7.8 |
| 2 4 5 | 1.4317 | 65.10 | 4 | 51.2 | 0.1 | 82.1 | 9.7 |
| 0 6 3 | 1.4256 | 65.41 | 4 | 561.0 | 7.1 | 111.7 | 17.8 |
| 1 4 6 | 1.4139 | 66.03 | 4 | 50.8 | 0.1 | 47.6 | 3.2 |
| 6 2 −3 | 1.4134 | 66.05 | 4 | 609.5 | 8.2 | 121.7 | 20.8 |
| 6 0 0 | 1.4130 | 66.07 | 2 | 618.6 | 4.2 | 153.4 | 16.5 |
| 5 0 3 | 1.4054 | 66.47 | 2 | 304.1 | 1.0 | 148.9 | 15.4 |
| 5 4 −3 | 1.4021 | 66.65 | 4 | 118.5 | 0.3 | 44.0 | 2.7 |
| 2 6 −3 | 1.4000 | 66.76 | 4 | 41.1 | 0.0 | 52.1 | 3.8 |
| 2 4 −7 | 1.3996 | 66.79 | 4 | 22.5 | 0.0 | 55.2 | 4.2 |
| 1 6 3 | 1.3806 | 67.83 | 4 | 69.5 | 0.1 | 68.5 | 6.4 |
| 5 2 −7 | 1.3749 | 68.15 | 4 | 23.2 | 0.0 | 49.8 | 3.3 |
| 6 0 −6 | 1.3674 | 68.57 | 2 | 631.7 | 4.1 | 162.7 | 17.7 |
| 6 2 −5 | 1.3600 | 69.00 | 4 | 33.4 | 0.0 | 45.2 | 2.7 |
| 2 2 7 | 1.3570 | 69.17 | 4 | 19.3 | 0.0 | 69.1 | 6.3 |
| 3 6 −2 | 1.3561 | 69.23 | 4 | 78.2 | 0.1 | 46.2 | 2.8 |
| 3 2 6 | 1.3557 | 69.25 | 4 | 74.4 | 0.1 | 46.5 | 2.9 |
| 3 6 0 | 1.3454 | 69.86 | 4 | 236.3 | 1.1 | 105.5 | 14.5 |

## Limits

As a test, six supercells were drawn from the harmonic phonons' own distribution of displacements, with zero-point motion. This is the rms force that the harmonic constants miss in them, as a share of the whole, at the first of 100, 300 and 600 K where it passes 40%. The test's supercell is smaller than the phonons', and has harmonic constants of its own. A large share need not shift an element's mean frequency much.

| T (K) | All atoms of S1 | O | Se | Ba | Eu |
| --- | --- | --- | --- | --- | --- |
| 600 | 37% | 39% | 32% | 46% | 31% |

Texture, absorption, anomalous scattering and diffuse scattering are left out. The neutron pattern is the nuclei's alone, with no magnetic lines. Neutrons are strongly absorbed by natural Eu, and that absorption is left out. For Ba in S1 46% of the rms force isn't harmonic at 600 K, so that element's motion is rough from there. No separate long-range electric term is added to the phonons, so the splitting of longitudinal from transverse optical modes is missing at Γ and rough near it.


DFT did not finish relaxing S1, so its peaks' angles, and their shifts in the learned potential's cell, are for a cell that isn't
  at DFT's minimum.